# The electronic properties of each polymorph of TaBi6SbF40

The nominal charges in TaBi6SbF40 are Ta +5, Bi +5, Sb +5 and F -1. A search with a learned interatomic potential found its low states, of which a few were chosen to stand for the rest. The states were relaxed in DFT (VASP 6.6.1, r²SCAN+rVV10, PAW, a cutoff of 600 eV, no spin-orbit coupling and no U), keeping their symmetry. They were picked by the potential's energies, as the lowest states of the close polymorphs and of some unlike ones, with samples of the orderings, so some low states are left out. The relaxations used a coarser k-mesh than the final energies and bands. A structure is given by its space group, its conventional cell in Å and degrees, and one atom of each site, with its Wyckoff position and fractional coordinates. Wave vectors and meshes refer to the primitive cell that was calculated, which isn't always the one printed. An atom's neighbours are those within 1.2 times the distance of its nearest, with each distance scaled by the two atoms' covalent radii, and any within the sum of those radii.

The states, with their space group (at a looser tolerance than in the listed structures), their energy in meV per atom above the lowest in DFT and in the learned potential, their volume in Å³/atom, and their r²SCAN+rVV10 gap in eV:
F1-1 (one ordering of polymorph F1), P1: 0.0, 0.0, 13.67, 2.57 (6.51 in the hybrid)
F1-SQS (a special quasirandom structure of polymorph F1), Cm: +0.2, +0.5, 13.68, 2.61 (6.54 in the hybrid)
F1-3 (an ordering of polymorph F1), Cm: +0.2, +0.4, 13.66, 2.61 (6.55 in the hybrid)
F1-6 (an ordering of polymorph F1), P1: +0.4, +0.6, 13.67, 2.62 (6.57 in the hybrid)
F1-9 (an ordering of polymorph F1), C2: +0.9, +1.0, 13.69, 2.58 (6.57 in the hybrid)
F2-1 (one ordering of polymorph F2), P1: +1.1, +1.9, 13.91, 2.78 (6.59 in the hybrid)
F3-1 (one ordering of polymorph F3), P1: +1.7, +2.8, 13.89, 2.73 (6.53 in the hybrid)
F3-4 (an ordering of polymorph F3), P1: +1.7, +3.0, 13.88, 2.78 (6.58 in the hybrid)
S45 (an ordered state), P1: +1.9, +3.3, 13.74, 2.68 (6.61 in the hybrid)
F2-6 (an ordering of polymorph F2), P1: +1.9, +2.4, 13.88, 2.75 (6.55 in the hybrid)
F3-9 (an ordering of polymorph F3), P1: +2.0, +3.3, 13.88, 2.82 (6.63 in the hybrid)
S53 (an ordered state of polymorph S45), P1: +2.0, +3.6, 13.75, 2.76 (6.67 in the hybrid)
F2-8 (an ordering of polymorph F2), P1: +2.2, +2.7, 13.85, 2.54 (6.48 in the hybrid)
S54 (an ordered state), P2: +2.7, +3.8, 13.66, 2.52 (6.37 in the hybrid)
S59 (an ordered state), P1: +2.9, +4.1, 13.63, 2.52 (6.37 in the hybrid)
S62 (an ordered state), P2: +3.2, +4.4, 13.61, 2.47 (6.31 in the hybrid)
S67 (an ordered state), P2: +3.4, +4.5, 13.60, 2.48 (6.33 in the hybrid)
S81 (an ordered state of polymorph S82), P1: +6.1, +7.2, 13.84, 2.61 (6.51 in the hybrid)
F2-20 (an ordering of polymorph F2), P1: +10.0, +11.0, 13.83, 2.43 (6.34 in the hybrid)
F3-20 (an ordering of polymorph F3), P1: +10.0, +11.4, 13.81, 2.48 (6.39 in the hybrid)
S79 (an ordered state), P1: +12.6, +6.7, 15.20, 2.69 (6.62 in the hybrid)
S100 (an ordered state), P1: +15.6, +8.5, 15.31, 2.68 (6.60 in the hybrid)
S104 (an ordered state), P1: +15.8, +8.6, 15.36, 2.65 (6.60 in the hybrid)
S107 (an ordered state of polymorph S100), P1: +15.9, +8.7, 15.34, 2.68 (6.60 in the hybrid)
S209 (an ordered state), P1: +16.9, +12.4, 15.03, 2.51 (6.31 in the hybrid)
The hybrid's share of exact exchange is 1/ε∞. For S45, S54, S79, S81, F1-6, F1-9, F1-3, F2-1, F2-8, F2-20, F2-6, F3-1, F3-20, F3-9, F3-4, S100, S107, S104, S209, S53, S59, S62 and S67 it was taken from another low structure's ε∞. Any other ordering takes its framework's.

The polymorphs in DFT, with the static energy of the lowest state calculated for each, in meV per atom above the lowest of all and then against the competing mixture:
F1: 0.0, +1.2
F2: +1.1, +2.3
F3: +1.7, +2.9
S45: +1.9, +3.1
S54: +2.7, +3.9
S59: +2.9, +4.1
S62: +3.2, +4.4
S67: +3.4, +4.6
S82: +6.1, +7.3
S79: +12.6, +13.8
S100: +15.6, +16.9
S104: +15.8, +17.1
S209: +16.9, +18.1
In static DFT TaBi6SbF40 lies 1.2 meV/atom above BiF5 and TaSbF10, which are DFT's lowest mixture of the solids that the potential put in a mixture at any temperature. With the potential's free energies shifted by DFT, the lowest polymorph with DFT and its free energy above the products in meV per atom are F1 at +1.7 at 100 K, F1 at +1.5 at 300 K, F3 at +1.1 at 450 K, F3 at +1.2 at 600 K and F3 at +81.4 at 900 K. On that basis, at 100, 300 and 450 K TaBi6SbF40 is within 5 meV/atom of BiF5 and TaSbF10, which is taken as too close to call; at 600 K it is within 5 meV/atom of BiF5, BiSbF8, F2 gas and Ta4F20 gas, which is taken as too close to call; at 900 K it is unstable, and would split into BiF5 gas, SbF5 gas and TaF5 gas.

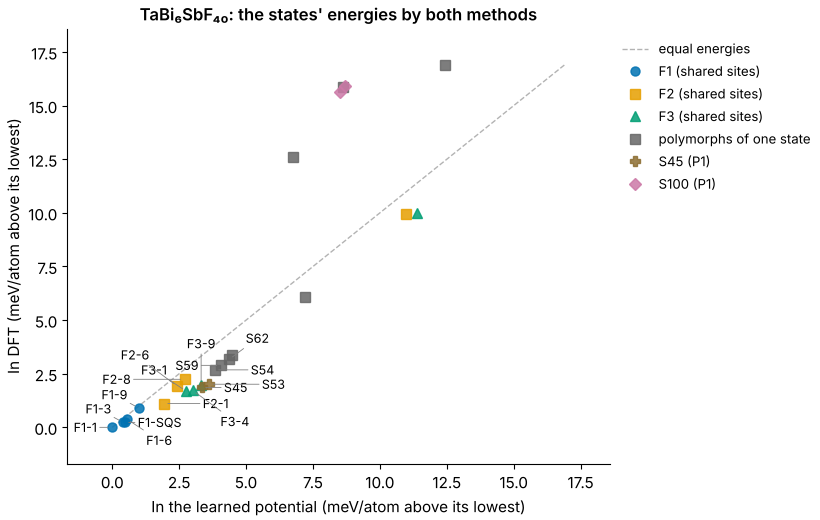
The static energies of the 25 states relaxed in r²SCAN+rVV10 against the learned potential's, by polymorph. Both put F1-1 lowest. After a common shift the two differ by 3.0 meV/atom, as a root mean square.

## Each polymorph's properties

Each polymorph has its own properties, averaged over its own orderings and no others. An ordering's share is the potential's, for all the orderings that it stands for, times the Boltzmann factor of what DFT changes in the energy of its cell. Where one ordering's DFT energy is rough, its polymorph keeps the potential's shares, and DFT moves no weight. An error of 1 meV per atom in a large cell is several kT, so DFT's shares can fall on one ordering by chance, and the average under the potential's own shares follows in brackets. The spread is that over the orderings. The polymorphs' properties are for static structures, with no thermal expansion and no shift of the gap by vibrations.

Polymorph F1 at 100 K: F1-1 56%, F1-3 30%, F1-6 12%. That is 2.4 effective orderings, and DFT moved 19% of the weight.
volume: 13.67 Å³/atom, spread 0.00 (13.67)
r²SCAN+rVV10 gap: 2.588 eV, spread 0.020 (2.581)
r²SCAN+rVV10 direct gap: 2.599 eV, spread 0.024 (2.590)
gap in the hybrid: 6.529 eV, spread 0.023 (6.520)
mean inverse hole mass: 0.06 per electron mass, spread 0.02 (0.07)
mean inverse electron mass: 0.92 per electron mass, spread 0.01 (0.92)
framework's ε∞: 2.59, over 56% of the weight

Polymorph F1 at 200 K: F1-3 37%, F1-1 36%, F1-6 20%, F1-9 7.3%. That is 3.2 effective orderings, and DFT moved 10% of the weight.
volume: 13.67 Å³/atom, spread 0.01 (13.67)
r²SCAN+rVV10 gap: 2.595 eV, spread 0.020 (2.591)
r²SCAN+rVV10 direct gap: 2.608 eV, spread 0.023 (2.603)
gap in the hybrid: 6.540 eV, spread 0.024 (6.535)
mean inverse hole mass: 0.06 per electron mass, spread 0.02 (0.06)
mean inverse electron mass: 0.93 per electron mass, spread 0.01 (0.93)
framework's ε∞: 2.59, over 36% of the weight

Polymorph F1 at 300 K: F1-3 36%, F1-1 28%, F1-6 22%, F1-9 13%. That is 3.6 effective orderings, and DFT moved 5.9% of the weight.
volume: 13.67 Å³/atom, spread 0.01 (13.67)
r²SCAN+rVV10 gap: 2.597 eV, spread 0.020 (2.595)
r²SCAN+rVV10 direct gap: 2.610 eV, spread 0.021 (2.607)
gap in the hybrid: 6.544 eV, spread 0.024 (6.542)
mean inverse hole mass: 0.05 per electron mass, spread 0.02 (0.06)
mean inverse electron mass: 0.93 per electron mass, spread 0.02 (0.93)
framework's ε∞: 2.59, over 28% of the weight

Polymorph F1 at 450 K: F1-3 35%, F1-1 23%, F1-6 23%, F1-9 19%. That is 3.8 effective orderings, and DFT moved 3.6% of the weight.
volume: 13.67 Å³/atom, spread 0.01 (13.67)
r²SCAN+rVV10 gap: 2.598 eV, spread 0.019 (2.596)
r²SCAN+rVV10 direct gap: 2.611 eV, spread 0.020 (2.610)
gap in the hybrid: 6.548 eV, spread 0.023 (6.546)
mean inverse hole mass: 0.05 per electron mass, spread 0.02 (0.05)
mean inverse electron mass: 0.93 per electron mass, spread 0.02 (0.93)
framework's ε∞: 2.59, over 23% of the weight

Polymorph F1 at 600 K: F1-3 34%, F1-6 23%, F1-9 23%, F1-1 21%. That is 3.8 effective orderings, and DFT moved 2.6% of the weight.
volume: 13.67 Å³/atom, spread 0.01 (13.67)
r²SCAN+rVV10 gap: 2.598 eV, spread 0.019 (2.597)
r²SCAN+rVV10 direct gap: 2.612 eV, spread 0.019 (2.611)
gap in the hybrid: 6.549 eV, spread 0.022 (6.548)
mean inverse hole mass: 0.05 per electron mass, spread 0.01 (0.05)
mean inverse electron mass: 0.94 per electron mass, spread 0.02 (0.94)
framework's ε∞: 2.59, over 21% of the weight

Polymorph F1 at 750 K: F1-3 33%, F1-9 25%, F1-6 23%, F1-1 20%. That is 3.9 effective orderings, and DFT moved 2.0% of the weight.
volume: 13.67 Å³/atom, spread 0.01 (13.67)
r²SCAN+rVV10 gap: 2.598 eV, spread 0.019 (2.597)
r²SCAN+rVV10 direct gap: 2.612 eV, spread 0.019 (2.611)
gap in the hybrid: 6.550 eV, spread 0.022 (6.549)
mean inverse hole mass: 0.05 per electron mass, spread 0.01 (0.05)
mean inverse electron mass: 0.94 per electron mass, spread 0.02 (0.94)
framework's ε∞: 2.59, over 20% of the weight

Polymorph F1 at 900 K: F1-3 32%, F1-9 27%, F1-6 23%, F1-1 19%. That is 3.8 effective orderings, and DFT moved 1.6% of the weight.
volume: 13.67 Å³/atom, spread 0.01 (13.67)
r²SCAN+rVV10 gap: 2.598 eV, spread 0.018 (2.597)
r²SCAN+rVV10 direct gap: 2.612 eV, spread 0.019 (2.611)
gap in the hybrid: 6.551 eV, spread 0.022 (6.550)
mean inverse hole mass: 0.05 per electron mass, spread 0.01 (0.05)
mean inverse electron mass: 0.94 per electron mass, spread 0.02 (0.94)
framework's ε∞: 2.59, over 19% of the weight

Polymorph F1 at 1050 K: F1-3 32%, F1-9 28%, F1-6 22%, F1-1 18%. That is 3.8 effective orderings, and DFT moved 1.4% of the weight.
volume: 13.67 Å³/atom, spread 0.01 (13.67)
r²SCAN+rVV10 gap: 2.598 eV, spread 0.018 (2.597)
r²SCAN+rVV10 direct gap: 2.612 eV, spread 0.018 (2.611)
gap in the hybrid: 6.551 eV, spread 0.022 (6.551)
mean inverse hole mass: 0.05 per electron mass, spread 0.01 (0.05)
mean inverse electron mass: 0.94 per electron mass, spread 0.02 (0.94)
framework's ε∞: 2.59, over 18% of the weight

Polymorph F1 at 1200 K: F1-3 31%, F1-9 29%, F1-6 22%, F1-1 18%. That is 3.8 effective orderings, and DFT moved 1.2% of the weight.
volume: 13.67 Å³/atom, spread 0.01 (13.67)
r²SCAN+rVV10 gap: 2.598 eV, spread 0.018 (2.597)
r²SCAN+rVV10 direct gap: 2.612 eV, spread 0.018 (2.611)
gap in the hybrid: 6.552 eV, spread 0.021 (6.551)
mean inverse hole mass: 0.05 per electron mass, spread 0.01 (0.05)
mean inverse electron mass: 0.94 per electron mass, spread 0.02 (0.94)
framework's ε∞: 2.59, over 18% of the weight

Polymorph F1 at 1500 K: F1-3 31%, F1-9 30%, F1-6 22%, F1-1 17%. That is 3.8 effective orderings, and DFT moved 0.9% of the weight.
volume: 13.67 Å³/atom, spread 0.01 (13.67)
r²SCAN+rVV10 gap: 2.598 eV, spread 0.018 (2.597)
r²SCAN+rVV10 direct gap: 2.612 eV, spread 0.018 (2.612)
gap in the hybrid: 6.552 eV, spread 0.021 (6.552)
mean inverse hole mass: 0.05 per electron mass, spread 0.01 (0.05)
mean inverse electron mass: 0.94 per electron mass, spread 0.02 (0.94)
framework's ε∞: 2.59, over 17% of the weight

Polymorph F1 at 1800 K: F1-9 31%, F1-3 30%, F1-6 22%, F1-1 16%. That is 3.8 effective orderings, and DFT moved 0.8% of the weight.
volume: 13.67 Å³/atom, spread 0.01 (13.67)
r²SCAN+rVV10 gap: 2.598 eV, spread 0.018 (2.597)
r²SCAN+rVV10 direct gap: 2.612 eV, spread 0.018 (2.612)
gap in the hybrid: 6.553 eV, spread 0.021 (6.552)
mean inverse hole mass: 0.05 per electron mass, spread 0.01 (0.05)
mean inverse electron mass: 0.94 per electron mass, spread 0.02 (0.94)
framework's ε∞: 2.59, over 16% of the weight

Polymorph F2 at 100 K: F2-1 98%, F2-6 1.6%. That is 1.0 effective orderings, and DFT moved 8.1% of the weight.
volume: 13.91 Å³/atom, spread 0.00 (13.91)
r²SCAN+rVV10 gap: 2.781 eV, spread 0.012 (2.776)
r²SCAN+rVV10 direct gap: 2.793 eV, spread 0.013 (2.788)
gap in the hybrid: 6.584 eV, spread 0.007 (6.581)
mean inverse hole mass: 0.05 per electron mass, spread 0.00 (0.05)
mean inverse electron mass: 0.92 per electron mass, spread 0.00 (0.92)

Polymorph F2 at 200 K: F2-1 82%, F2-6 12%, F2-8 5.8%. That is 1.4 effective orderings, and DFT moved 17% of the weight.
volume: 13.90 Å³/atom, spread 0.02 (13.90)
r²SCAN+rVV10 gap: 2.765 eV, spread 0.057 (2.746)
r²SCAN+rVV10 direct gap: 2.776 eV, spread 0.059 (2.757)
gap in the hybrid: 6.575 eV, spread 0.026 (6.565)
mean inverse hole mass: 0.04 per electron mass, spread 0.01 (0.04)
mean inverse electron mass: 0.92 per electron mass, spread 0.01 (0.93)

Polymorph F2 at 300 K: F2-1 65%, F2-6 20%, F2-8 15%. That is 2.0 effective orderings, and DFT moved 15% of the weight.
volume: 13.90 Å³/atom, spread 0.02 (13.89)
r²SCAN+rVV10 gap: 2.741 eV, spread 0.085 (2.721)
r²SCAN+rVV10 direct gap: 2.752 eV, spread 0.087 (2.731)
gap in the hybrid: 6.563 eV, spread 0.036 (6.553)
mean inverse hole mass: 0.04 per electron mass, spread 0.02 (0.03)
mean inverse electron mass: 0.93 per electron mass, spread 0.01 (0.93)

Polymorph F2 at 450 K: F2-1 50%, F2-6 25%, F2-8 24%. That is 2.6 effective orderings, and DFT moved 10% of the weight.
volume: 13.89 Å³/atom, spread 0.03 (13.88)
r²SCAN+rVV10 gap: 2.715 eV, spread 0.102 (2.700)
r²SCAN+rVV10 direct gap: 2.725 eV, spread 0.105 (2.709)
gap in the hybrid: 6.551 eV, spread 0.042 (6.543)
mean inverse hole mass: 0.03 per electron mass, spread 0.02 (0.03)
mean inverse electron mass: 0.93 per electron mass, spread 0.01 (0.93)

Polymorph F2 at 600 K: F2-1 42%, F2-8 30%, F2-6 27%. That is 2.9 effective orderings, and DFT moved 7.4% of the weight.
volume: 13.88 Å³/atom, spread 0.03 (13.88)
r²SCAN+rVV10 gap: 2.700 eV, spread 0.108 (2.688)
r²SCAN+rVV10 direct gap: 2.709 eV, spread 0.111 (2.697)
gap in the hybrid: 6.544 eV, spread 0.044 (6.538)
mean inverse hole mass: 0.03 per electron mass, spread 0.02 (0.03)
mean inverse electron mass: 0.93 per electron mass, spread 0.01 (0.93)

Polymorph F2 at 750 K: F2-1 38%, F2-8 34%, F2-6 28%. That is 3.0 effective orderings, and DFT moved 5.7% of the weight.
volume: 13.88 Å³/atom, spread 0.03 (13.88)
r²SCAN+rVV10 gap: 2.690 eV, spread 0.112 (2.681)
r²SCAN+rVV10 direct gap: 2.699 eV, spread 0.115 (2.689)
gap in the hybrid: 6.539 eV, spread 0.046 (6.535)
mean inverse hole mass: 0.03 per electron mass, spread 0.02 (0.03)
mean inverse electron mass: 0.93 per electron mass, spread 0.01 (0.93)

Polymorph F2 at 900 K: F2-8 37%, F2-1 35%, F2-6 28%. That is 3.0 effective orderings, and DFT moved 4.7% of the weight.
volume: 13.88 Å³/atom, spread 0.03 (13.88)
r²SCAN+rVV10 gap: 2.683 eV, spread 0.114 (2.675)
r²SCAN+rVV10 direct gap: 2.691 eV, spread 0.117 (2.684)
gap in the hybrid: 6.536 eV, spread 0.047 (6.532)
mean inverse hole mass: 0.03 per electron mass, spread 0.02 (0.03)
mean inverse electron mass: 0.93 per electron mass, spread 0.01 (0.93)

Polymorph F2 at 1050 K: F2-8 38%, F2-1 32%, F2-6 28%, F2-20 1.3%. That is 3.0 effective orderings, and DFT moved 4.0% of the weight.
volume: 13.88 Å³/atom, spread 0.03 (13.88)
r²SCAN+rVV10 gap: 2.676 eV, spread 0.116 (2.670)
r²SCAN+rVV10 direct gap: 2.685 eV, spread 0.119 (2.679)
gap in the hybrid: 6.532 eV, spread 0.050 (6.530)
mean inverse hole mass: 0.03 per electron mass, spread 0.01 (0.03)
mean inverse electron mass: 0.93 per electron mass, spread 0.01 (0.93)

Polymorph F2 at 1200 K: F2-8 39%, F2-1 30%, F2-6 28%, F2-20 2.2%. That is 3.1 effective orderings, and DFT moved 3.5% of the weight.
volume: 13.88 Å³/atom, spread 0.03 (13.88)
r²SCAN+rVV10 gap: 2.671 eV, spread 0.118 (2.666)
r²SCAN+rVV10 direct gap: 2.679 eV, spread 0.121 (2.674)
gap in the hybrid: 6.529 eV, spread 0.053 (6.527)
mean inverse hole mass: 0.03 per electron mass, spread 0.01 (0.03)
mean inverse electron mass: 0.93 per electron mass, spread 0.01 (0.93)

Polymorph F2 at 1500 K: F2-8 40%, F2-1 28%, F2-6 28%, F2-20 4.5%. That is 3.2 effective orderings, and DFT moved 2.9% of the weight.
volume: 13.87 Å³/atom, spread 0.03 (13.87)
r²SCAN+rVV10 gap: 2.660 eV, spread 0.122 (2.657)
r²SCAN+rVV10 direct gap: 2.668 eV, spread 0.126 (2.665)
gap in the hybrid: 6.523 eV, spread 0.059 (6.522)
mean inverse hole mass: 0.03 per electron mass, spread 0.01 (0.03)
mean inverse electron mass: 0.93 per electron mass, spread 0.01 (0.93)

Polymorph F2 at 1800 K: F2-8 40%, F2-6 27%, F2-1 26%, F2-20 7.3%. That is 3.3 effective orderings, and DFT moved 2.6% of the weight.
volume: 13.87 Å³/atom, spread 0.03 (13.87)
r²SCAN+rVV10 gap: 2.650 eV, spread 0.127 (2.649)
r²SCAN+rVV10 direct gap: 2.658 eV, spread 0.130 (2.657)
gap in the hybrid: 6.516 eV, spread 0.066 (6.516)
mean inverse hole mass: 0.03 per electron mass, spread 0.01 (0.03)
mean inverse electron mass: 0.93 per electron mass, spread 0.01 (0.93)

Polymorph F3 at 100 K: F3-4 74%, F3-9 13%, F3-1 13%. That is 1.7 effective orderings, and DFT moved 22% of the weight.
volume: 13.88 Å³/atom, spread 0.00 (13.88)
r²SCAN+rVV10 gap: 2.776 eV, spread 0.021 (2.764)
r²SCAN+rVV10 direct gap: 2.796 eV, spread 0.023 (2.781)
gap in the hybrid: 6.583 eV, spread 0.025 (6.570)
mean inverse hole mass: 0.05 per electron mass, spread 0.00 (0.05)
mean inverse electron mass: 0.89 per electron mass, spread 0.01 (0.89)

Polymorph F3 at 200 K: F3-4 63%, F3-9 26%, F3-1 11%. That is 2.1 effective orderings, and DFT moved 8.3% of the weight.
volume: 13.88 Å³/atom, spread 0.00 (13.88)
r²SCAN+rVV10 gap: 2.782 eV, spread 0.025 (2.777)
r²SCAN+rVV10 direct gap: 2.800 eV, spread 0.024 (2.794)
gap in the hybrid: 6.591 eV, spread 0.028 (6.584)
mean inverse hole mass: 0.05 per electron mass, spread 0.00 (0.05)
mean inverse electron mass: 0.90 per electron mass, spread 0.01 (0.90)

Polymorph F3 at 300 K: F3-4 57%, F3-9 33%, F3-1 10%. That is 2.2 effective orderings, and DFT moved 4.8% of the weight.
volume: 13.88 Å³/atom, spread 0.00 (13.88)
r²SCAN+rVV10 gap: 2.785 eV, spread 0.025 (2.782)
r²SCAN+rVV10 direct gap: 2.803 eV, spread 0.024 (2.799)
gap in the hybrid: 6.594 eV, spread 0.029 (6.590)
mean inverse hole mass: 0.05 per electron mass, spread 0.00 (0.05)
mean inverse electron mass: 0.90 per electron mass, spread 0.01 (0.90)

Polymorph F3 at 450 K: F3-4 53%, F3-9 38%, F3-1 9.1%. That is 2.3 effective orderings, and DFT moved 2.8% of the weight.
volume: 13.88 Å³/atom, spread 0.00 (13.88)
r²SCAN+rVV10 gap: 2.788 eV, spread 0.026 (2.786)
r²SCAN+rVV10 direct gap: 2.805 eV, spread 0.024 (2.803)
gap in the hybrid: 6.597 eV, spread 0.030 (6.595)
mean inverse hole mass: 0.05 per electron mass, spread 0.00 (0.05)
mean inverse electron mass: 0.90 per electron mass, spread 0.01 (0.90)

Polymorph F3 at 600 K: F3-4 50%, F3-9 41%, F3-1 8.6%. That is 2.3 effective orderings, and DFT moved 2.0% of the weight.
volume: 13.88 Å³/atom, spread 0.00 (13.88)
r²SCAN+rVV10 gap: 2.789 eV, spread 0.027 (2.787)
r²SCAN+rVV10 direct gap: 2.806 eV, spread 0.025 (2.804)
gap in the hybrid: 6.599 eV, spread 0.030 (6.597)
mean inverse hole mass: 0.05 per electron mass, spread 0.00 (0.05)
mean inverse electron mass: 0.90 per electron mass, spread 0.01 (0.90)

Polymorph F3 at 750 K: F3-4 49%, F3-9 43%, F3-1 8.3%. That is 2.3 effective orderings, and DFT moved 1.5% of the weight.
volume: 13.88 Å³/atom, spread 0.01 (13.88)
r²SCAN+rVV10 gap: 2.789 eV, spread 0.030 (2.788)
r²SCAN+rVV10 direct gap: 2.806 eV, spread 0.029 (2.805)
gap in the hybrid: 6.599 eV, spread 0.031 (6.598)
mean inverse hole mass: 0.05 per electron mass, spread 0.00 (0.05)
mean inverse electron mass: 0.90 per electron mass, spread 0.01 (0.90)

Polymorph F3 at 900 K: F3-4 48%, F3-9 44%, F3-1 8.1%. That is 2.4 effective orderings, and DFT moved 1.2% of the weight.
volume: 13.88 Å³/atom, spread 0.01 (13.88)
r²SCAN+rVV10 gap: 2.789 eV, spread 0.035 (2.788)
r²SCAN+rVV10 direct gap: 2.805 eV, spread 0.035 (2.804)
gap in the hybrid: 6.599 eV, spread 0.034 (6.598)
mean inverse hole mass: 0.05 per electron mass, spread 0.00 (0.05)
mean inverse electron mass: 0.90 per electron mass, spread 0.01 (0.90)

Polymorph F3 at 1050 K: F3-4 47%, F3-9 44%, F3-1 7.9%, F3-20 1.3%. That is 2.4 effective orderings, and DFT moved 1.1% of the weight.
volume: 13.88 Å³/atom, spread 0.01 (13.88)
r²SCAN+rVV10 gap: 2.787 eV, spread 0.043 (2.786)
r²SCAN+rVV10 direct gap: 2.803 eV, spread 0.043 (2.803)
gap in the hybrid: 6.598 eV, spread 0.038 (6.597)
mean inverse hole mass: 0.05 per electron mass, spread 0.01 (0.05)
mean inverse electron mass: 0.90 per electron mass, spread 0.01 (0.90)

Polymorph F3 at 1200 K: F3-4 46%, F3-9 44%, F3-1 7.7%, F3-20 2.2%. That is 2.4 effective orderings, and DFT moved 1.0% of the weight.
volume: 13.88 Å³/atom, spread 0.01 (13.88)
r²SCAN+rVV10 gap: 2.784 eV, spread 0.052 (2.784)
r²SCAN+rVV10 direct gap: 2.800 eV, spread 0.053 (2.800)
gap in the hybrid: 6.596 eV, spread 0.043 (6.596)
mean inverse hole mass: 0.05 per electron mass, spread 0.01 (0.05)
mean inverse electron mass: 0.90 per electron mass, spread 0.01 (0.90)

Polymorph F3 at 1500 K: F3-9 44%, F3-4 44%, F3-1 7.4%, F3-20 4.6%. That is 2.5 effective orderings, and DFT moved 0.8% of the weight.
volume: 13.87 Å³/atom, spread 0.02 (13.88)
r²SCAN+rVV10 gap: 2.777 eV, spread 0.070 (2.777)
r²SCAN+rVV10 direct gap: 2.793 eV, spread 0.071 (2.793)
gap in the hybrid: 6.592 eV, spread 0.053 (6.591)
mean inverse hole mass: 0.05 per electron mass, spread 0.01 (0.05)
mean inverse electron mass: 0.91 per electron mass, spread 0.01 (0.90)

Polymorph F3 at 1800 K: F3-9 43%, F3-4 42%, F3-20 7.4%, F3-1 7.1%. That is 2.7 effective orderings, and DFT moved 0.7% of the weight.
volume: 13.87 Å³/atom, spread 0.02 (13.87)
r²SCAN+rVV10 gap: 2.769 eV, spread 0.085 (2.769)
r²SCAN+rVV10 direct gap: 2.784 eV, spread 0.087 (2.784)
gap in the hybrid: 6.586 eV, spread 0.063 (6.586)
mean inverse hole mass: 0.05 per electron mass, spread 0.01 (0.05)
mean inverse electron mass: 0.91 per electron mass, spread 0.01 (0.91)

Polymorph S45 at 100 K, from its state S45 alone, its lowest in free energy:
volume: 13.74 Å³/atom
r²SCAN+rVV10 gap: 2.684 eV
r²SCAN+rVV10 direct gap: 2.684 eV
gap in the hybrid: 6.614 eV
mean inverse hole mass: 0.11 per electron mass
mean inverse electron mass: 0.93 per electron mass

Polymorph S45 at 200 K, from its state S45 alone, its lowest in free energy:
volume: 13.74 Å³/atom
r²SCAN+rVV10 gap: 2.684 eV
r²SCAN+rVV10 direct gap: 2.684 eV
gap in the hybrid: 6.614 eV
mean inverse hole mass: 0.11 per electron mass
mean inverse electron mass: 0.93 per electron mass

Polymorph S45 at 300 K, from its state S53 alone, its lowest in free energy:
volume: 13.75 Å³/atom
r²SCAN+rVV10 gap: 2.760 eV
r²SCAN+rVV10 direct gap: 2.760 eV
gap in the hybrid: 6.673 eV
mean inverse hole mass: 0.14 per electron mass
mean inverse electron mass: 0.93 per electron mass

Polymorph S45 at 450 K, from its state S53 alone, its lowest in free energy:
volume: 13.75 Å³/atom
r²SCAN+rVV10 gap: 2.760 eV
r²SCAN+rVV10 direct gap: 2.760 eV
gap in the hybrid: 6.673 eV
mean inverse hole mass: 0.14 per electron mass
mean inverse electron mass: 0.93 per electron mass

Polymorph S45 at 600 K, from its state S53 alone, its lowest in free energy:
volume: 13.75 Å³/atom
r²SCAN+rVV10 gap: 2.760 eV
r²SCAN+rVV10 direct gap: 2.760 eV
gap in the hybrid: 6.673 eV
mean inverse hole mass: 0.14 per electron mass
mean inverse electron mass: 0.93 per electron mass

Polymorph S45 at 750 K, from its state S53 alone, its lowest in free energy:
volume: 13.75 Å³/atom
r²SCAN+rVV10 gap: 2.760 eV
r²SCAN+rVV10 direct gap: 2.760 eV
gap in the hybrid: 6.673 eV
mean inverse hole mass: 0.14 per electron mass
mean inverse electron mass: 0.93 per electron mass

Polymorph S45 at 900 K, from its state S53 alone, its lowest in free energy:
volume: 13.75 Å³/atom
r²SCAN+rVV10 gap: 2.760 eV
r²SCAN+rVV10 direct gap: 2.760 eV
gap in the hybrid: 6.673 eV
mean inverse hole mass: 0.14 per electron mass
mean inverse electron mass: 0.93 per electron mass

Polymorph S45 at 1050 K, from its state S53 alone, its lowest in free energy:
volume: 13.75 Å³/atom
r²SCAN+rVV10 gap: 2.760 eV
r²SCAN+rVV10 direct gap: 2.760 eV
gap in the hybrid: 6.673 eV
mean inverse hole mass: 0.14 per electron mass
mean inverse electron mass: 0.93 per electron mass

Polymorph S45 at 1200 K, from its state S53 alone, its lowest in free energy:
volume: 13.75 Å³/atom
r²SCAN+rVV10 gap: 2.760 eV
r²SCAN+rVV10 direct gap: 2.760 eV
gap in the hybrid: 6.673 eV
mean inverse hole mass: 0.14 per electron mass
mean inverse electron mass: 0.93 per electron mass

Polymorph S45 at 1500 K, from its state S53 alone, its lowest in free energy:
volume: 13.75 Å³/atom
r²SCAN+rVV10 gap: 2.760 eV
r²SCAN+rVV10 direct gap: 2.760 eV
gap in the hybrid: 6.673 eV
mean inverse hole mass: 0.14 per electron mass
mean inverse electron mass: 0.93 per electron mass

Polymorph S45 at 1800 K, from its state S53 alone, its lowest in free energy:
volume: 13.75 Å³/atom
r²SCAN+rVV10 gap: 2.760 eV
r²SCAN+rVV10 direct gap: 2.760 eV
gap in the hybrid: 6.673 eV
mean inverse hole mass: 0.14 per electron mass
mean inverse electron mass: 0.93 per electron mass

Polymorph S54, which is taken as one ordered structure:
volume: 13.66 Å³/atom
r²SCAN+rVV10 gap: 2.519 eV
r²SCAN+rVV10 direct gap: 2.519 eV
gap in the hybrid: 6.368 eV
mean inverse hole mass: 0.27 per electron mass
mean inverse electron mass: 0.93 per electron mass

Polymorph S59, which is taken as one ordered structure:
volume: 13.63 Å³/atom
r²SCAN+rVV10 gap: 2.521 eV
r²SCAN+rVV10 direct gap: 2.525 eV
gap in the hybrid: 6.370 eV
mean inverse hole mass: 0.23 per electron mass
mean inverse electron mass: 0.91 per electron mass

Polymorph S62, which is taken as one ordered structure:
volume: 13.61 Å³/atom
r²SCAN+rVV10 gap: 2.466 eV
r²SCAN+rVV10 direct gap: 2.466 eV
gap in the hybrid: 6.313 eV
mean inverse hole mass: 0.24 per electron mass
mean inverse electron mass: 0.91 per electron mass

Polymorph S67, which is taken as one ordered structure:
volume: 13.60 Å³/atom
r²SCAN+rVV10 gap: 2.478 eV
r²SCAN+rVV10 direct gap: 2.478 eV
gap in the hybrid: 6.328 eV
mean inverse hole mass: 0.24 per electron mass
mean inverse electron mass: 0.91 per electron mass

Polymorph S82, which is taken as one ordered structure, from its state S81:
volume: 13.84 Å³/atom
r²SCAN+rVV10 gap: 2.607 eV
r²SCAN+rVV10 direct gap: 2.607 eV
gap in the hybrid: 6.511 eV
mean inverse hole mass: 0.03 per electron mass
mean inverse electron mass: 0.94 per electron mass

Polymorph S79, which is taken as one ordered structure:
volume: 15.20 Å³/atom
r²SCAN+rVV10 gap: 2.690 eV
r²SCAN+rVV10 direct gap: 2.693 eV
gap in the hybrid: 6.620 eV
mean inverse hole mass: 0.02 per electron mass
mean inverse electron mass: 0.83 per electron mass

Polymorph S100 at 100 K, from its state S100 alone, its lowest in free energy:
volume: 15.31 Å³/atom
r²SCAN+rVV10 gap: 2.684 eV
r²SCAN+rVV10 direct gap: 2.716 eV
gap in the hybrid: 6.597 eV
mean inverse hole mass: 0.10 per electron mass
mean inverse electron mass: 0.88 per electron mass

Polymorph S100 at 200 K, from its state S100 alone, its lowest in free energy:
volume: 15.31 Å³/atom
r²SCAN+rVV10 gap: 2.684 eV
r²SCAN+rVV10 direct gap: 2.716 eV
gap in the hybrid: 6.597 eV
mean inverse hole mass: 0.10 per electron mass
mean inverse electron mass: 0.88 per electron mass

Polymorph S100 at 300 K, from its state S100 alone, its lowest in free energy:
volume: 15.31 Å³/atom
r²SCAN+rVV10 gap: 2.684 eV
r²SCAN+rVV10 direct gap: 2.716 eV
gap in the hybrid: 6.597 eV
mean inverse hole mass: 0.10 per electron mass
mean inverse electron mass: 0.88 per electron mass

Polymorph S100 at 450 K, from its state S107 alone, its lowest in free energy:
volume: 15.34 Å³/atom
r²SCAN+rVV10 gap: 2.678 eV
r²SCAN+rVV10 direct gap: 2.716 eV
gap in the hybrid: 6.597 eV
mean inverse hole mass: 0.10 per electron mass
mean inverse electron mass: 0.88 per electron mass

Polymorph S100 at 600 K, from its state S107 alone, its lowest in free energy:
volume: 15.34 Å³/atom
r²SCAN+rVV10 gap: 2.678 eV
r²SCAN+rVV10 direct gap: 2.716 eV
gap in the hybrid: 6.597 eV
mean inverse hole mass: 0.10 per electron mass
mean inverse electron mass: 0.88 per electron mass

Polymorph S100 at 750 K, from its state S107 alone, its lowest in free energy:
volume: 15.34 Å³/atom
r²SCAN+rVV10 gap: 2.678 eV
r²SCAN+rVV10 direct gap: 2.716 eV
gap in the hybrid: 6.597 eV
mean inverse hole mass: 0.10 per electron mass
mean inverse electron mass: 0.88 per electron mass

Polymorph S100 at 900 K, from its state S107 alone, its lowest in free energy:
volume: 15.34 Å³/atom
r²SCAN+rVV10 gap: 2.678 eV
r²SCAN+rVV10 direct gap: 2.716 eV
gap in the hybrid: 6.597 eV
mean inverse hole mass: 0.10 per electron mass
mean inverse electron mass: 0.88 per electron mass

Polymorph S100 at 1050 K, from its state S107 alone, its lowest in free energy:
volume: 15.34 Å³/atom
r²SCAN+rVV10 gap: 2.678 eV
r²SCAN+rVV10 direct gap: 2.716 eV
gap in the hybrid: 6.597 eV
mean inverse hole mass: 0.10 per electron mass
mean inverse electron mass: 0.88 per electron mass

Polymorph S100 at 1200 K, from its state S107 alone, its lowest in free energy:
volume: 15.34 Å³/atom
r²SCAN+rVV10 gap: 2.678 eV
r²SCAN+rVV10 direct gap: 2.716 eV
gap in the hybrid: 6.597 eV
mean inverse hole mass: 0.10 per electron mass
mean inverse electron mass: 0.88 per electron mass

Polymorph S100 at 1500 K, from its state S107 alone, its lowest in free energy:
volume: 15.34 Å³/atom
r²SCAN+rVV10 gap: 2.678 eV
r²SCAN+rVV10 direct gap: 2.716 eV
gap in the hybrid: 6.597 eV
mean inverse hole mass: 0.10 per electron mass
mean inverse electron mass: 0.88 per electron mass

Polymorph S100 at 1800 K, from its state S107 alone, its lowest in free energy:
volume: 15.34 Å³/atom
r²SCAN+rVV10 gap: 2.678 eV
r²SCAN+rVV10 direct gap: 2.716 eV
gap in the hybrid: 6.597 eV
mean inverse hole mass: 0.10 per electron mass
mean inverse electron mass: 0.88 per electron mass

Polymorph S104, which is taken as one ordered structure:
volume: 15.36 Å³/atom
r²SCAN+rVV10 gap: 2.654 eV
r²SCAN+rVV10 direct gap: 2.674 eV
gap in the hybrid: 6.598 eV
mean inverse hole mass: 0.07 per electron mass
mean inverse electron mass: 0.86 per electron mass

Polymorph S209, which is taken as one ordered structure:
volume: 15.03 Å³/atom
r²SCAN+rVV10 gap: 2.506 eV
r²SCAN+rVV10 direct gap: 2.522 eV
gap in the hybrid: 6.310 eV
mean inverse hole mass: 0.06 per electron mass
mean inverse electron mass: 0.77 per electron mass

The average r²SCAN+rVV10 gap of polymorph F1 at 300 K, as each ordering's share times its value:
F1-3: 0.3639 × 2.606 = 0.9485
F1-1: 0.2819 × 2.571 = 0.7247
F1-6: 0.2219 × 2.623 = 0.5820
F1-9: 0.1323 × 2.585 = 0.3420
The sum is 2.5971 over shares of 1.0000, which gives 2.597 eV.

The average r²SCAN+rVV10 gap of polymorph F1 at 900 K, as each ordering's share times its value:
F1-3: 0.3220 × 2.606 = 0.8393
F1-9: 0.2664 × 2.585 = 0.6886
F1-6: 0.2253 × 2.623 = 0.5909
F1-1: 0.1863 × 2.571 = 0.4790
The sum is 2.5977 over shares of 1.0000, which gives 2.598 eV.

The average r²SCAN+rVV10 gap of polymorph F2 at 300 K, as each ordering's share times its value:
F2-1: 0.6547 × 2.782 = 1.8213
F2-6: 0.1997 × 2.755 = 0.5501
F2-8: 0.1456 × 2.538 = 0.3695
The sum is 2.7409 over shares of 1.0000, which gives 2.741 eV.

The average r²SCAN+rVV10 gap of polymorph F2 at 900 K, as each ordering's share times its value:
F2-8: 0.3664 × 2.538 = 0.9298
F2-1: 0.3458 × 2.782 = 0.9620
F2-6: 0.2817 × 2.755 = 0.7759
F2-20: 0.0062 × 2.430 = 0.0150
The sum is 2.6827 over shares of 1.0001, which gives 2.682 eV.

The average r²SCAN+rVV10 gap of polymorph F3 at 300 K, as each ordering's share times its value:
F3-4: 0.5711 × 2.777 = 1.5858
F3-9: 0.3297 × 2.817 = 0.9286
F3-1: 0.0993 × 2.732 = 0.2712
The sum is 2.7856 over shares of 1.0001, which gives 2.785 eV.

The average r²SCAN+rVV10 gap of polymorph F3 at 900 K, as each ordering's share times its value:
F3-4: 0.4771 × 2.777 = 1.3248
F3-9: 0.4355 × 2.817 = 1.2266
F3-1: 0.0809 × 2.732 = 0.2211
F3-20: 0.0064 × 2.482 = 0.0159
The sum is 2.7883 over shares of 0.9999, which gives 2.789 eV.

The mean density of states of polymorph F1 at 300 K, per eV and atom, every 0.2 eV from -8 eV, with each ordering's valence top or Fermi level at 0:
0.08 0.30 0.18 0.10 0.11 0.06 0.06 0.10 0.05 0.00 0.00 0.00 0.00 0.00 0.00 0.00 0.01 0.07 0.32 0.53 0.59 0.19 0.21 0.48 0.64 0.61 0.53 0.49 0.83 0.84 0.88 0.94 1.06 1.39 1.54 1.81 1.97 1.89 2.23 2.45 1.01 0.04 0.00 0.00 0.00 0.00 0.00 0.00 0.00 0.00 0.00 0.00 0.00 0.02 0.11 0.14 0.14 0.06 0.21 0.19 0.18 0.15 0.05 0.00 0.00 0.00 0.00 0.00 0.00 0.00 0.00 0.03 0.11 0.19 0.09 0.19 0.20 0.02 0.00 0.00 0.00 0.00 0.00 0.00 0.00 0.00 0.00 0.06 0.27 0.34 0.28 0.29 0.30 0.18 0.27 0.37 0.42 0.49 0.44 0.33 0.22 0.27 0.21 0.11 0.08 0.07 0.02 0.03 0.09 0.09 0.08

The mean density of states of polymorph F1 at 900 K, per eV and atom, every 0.2 eV from -8 eV, with each ordering's valence top or Fermi level at 0:
0.10 0.29 0.17 0.11 0.12 0.04 0.04 0.11 0.06 0.00 0.00 0.00 0.00 0.00 0.00 0.00 0.00 0.05 0.34 0.54 0.59 0.17 0.21 0.49 0.64 0.61 0.53 0.50 0.82 0.83 0.89 0.93 1.06 1.39 1.55 1.81 1.96 1.90 2.25 2.44 0.98 0.04 0.00 0.00 0.00 0.00 0.00 0.00 0.00 0.00 0.00 0.00 0.00 0.02 0.11 0.14 0.14 0.06 0.22 0.17 0.19 0.16 0.04 0.00 0.00 0.00 0.00 0.00 0.00 0.00 0.00 0.02 0.12 0.20 0.08 0.18 0.21 0.02 0.00 0.00 0.00 0.00 0.00 0.00 0.00 0.00 0.00 0.06 0.27 0.33 0.28 0.29 0.30 0.19 0.27 0.36 0.42 0.49 0.44 0.32 0.22 0.26 0.21 0.12 0.08 0.07 0.02 0.03 0.09 0.09 0.08

The mean density of states of polymorph F2 at 300 K, per eV and atom, every 0.2 eV from -8 eV, with each ordering's valence top or Fermi level at 0:
0.24 0.19 0.10 0.09 0.12 0.07 0.14 0.04 0.00 0.00 0.00 0.00 0.00 0.00 0.02 0.09 0.15 0.29 0.24 0.04 0.03 0.31 0.58 0.84 0.96 0.90 0.50 0.46 0.62 0.81 0.96 0.93 1.08 1.38 1.55 1.66 1.86 2.28 2.60 1.80 0.57 0.03 0.00 0.00 0.00 0.00 0.00 0.00 0.00 0.00 0.00 0.00 0.00 0.01 0.04 0.12 0.15 0.14 0.23 0.22 0.16 0.15 0.04 0.00 0.00 0.00 0.00 0.00 0.00 0.00 0.00 0.12 0.15 0.14 0.10 0.24 0.07 0.00 0.00 0.00 0.00 0.00 0.00 0.00 0.02 0.17 0.36 0.24 0.05 0.01 0.05 0.17 0.25 0.36 0.43 0.51 0.51 0.49 0.39 0.27 0.20 0.22 0.13 0.12 0.05 0.00 0.03 0.09 0.10 0.07 0.11

The mean density of states of polymorph F2 at 900 K, per eV and atom, every 0.2 eV from -8 eV, with each ordering's valence top or Fermi level at 0:
0.17 0.21 0.12 0.10 0.11 0.07 0.12 0.04 0.00 0.00 0.00 0.00 0.00 0.00 0.05 0.08 0.19 0.31 0.19 0.02 0.04 0.36 0.69 0.88 0.96 0.76 0.47 0.53 0.70 0.81 0.97 0.97 1.14 1.39 1.57 1.71 1.92 2.35 2.49 1.52 0.47 0.03 0.00 0.00 0.00 0.00 0.00 0.00 0.00 0.00 0.00 0.00 0.00 0.01 0.06 0.14 0.17 0.11 0.17 0.25 0.17 0.13 0.03 0.00 0.00 0.00 0.00 0.00 0.00 0.00 0.00 0.12 0.18 0.12 0.13 0.21 0.06 0.00 0.00 0.00 0.00 0.00 0.00 0.00 0.03 0.20 0.32 0.21 0.07 0.01 0.08 0.20 0.28 0.37 0.45 0.51 0.50 0.45 0.35 0.25 0.17 0.22 0.15 0.12 0.04 0.01 0.04 0.09 0.09 0.08 0.13

The mean density of states of polymorph F3 at 300 K, per eV and atom, every 0.2 eV from -8 eV, with each ordering's valence top or Fermi level at 0:
0.19 0.16 0.17 0.17 0.07 0.01 0.07 0.12 0.01 0.00 0.00 0.00 0.00 0.00 0.00 0.02 0.23 0.17 0.26 0.20 0.25 0.15 0.34 0.73 0.91 0.93 0.61 0.43 0.67 0.82 0.97 0.90 1.07 1.31 1.53 1.60 1.74 2.24 2.71 1.97 0.72 0.04 0.00 0.00 0.00 0.00 0.00 0.00 0.00 0.00 0.00 0.00 0.00 0.00 0.02 0.11 0.13 0.20 0.22 0.18 0.22 0.15 0.01 0.00 0.00 0.00 0.00 0.00 0.00 0.00 0.00 0.07 0.17 0.17 0.06 0.25 0.12 0.00 0.00 0.00 0.00 0.00 0.00 0.00 0.13 0.27 0.02 0.00 0.08 0.26 0.30 0.19 0.13 0.33 0.44 0.45 0.47 0.52 0.37 0.25 0.22 0.25 0.14 0.10 0.08 0.01 0.01 0.08 0.12 0.06 0.09

The mean density of states of polymorph F3 at 900 K, per eV and atom, every 0.2 eV from -8 eV, with each ordering's valence top or Fermi level at 0:
0.20 0.15 0.17 0.19 0.06 0.01 0.07 0.13 0.01 0.00 0.00 0.00 0.00 0.00 0.00 0.03 0.24 0.16 0.26 0.20 0.25 0.15 0.34 0.72 0.91 0.93 0.61 0.44 0.68 0.81 0.97 0.90 1.07 1.31 1.53 1.60 1.74 2.24 2.71 1.97 0.72 0.04 0.00 0.00 0.00 0.00 0.00 0.00 0.00 0.00 0.00 0.00 0.00 0.00 0.02 0.11 0.13 0.21 0.23 0.17 0.23 0.15 0.01 0.00 0.00 0.00 0.00 0.00 0.00 0.00 0.00 0.06 0.17 0.17 0.06 0.25 0.13 0.00 0.00 0.00 0.00 0.00 0.00 0.00 0.13 0.27 0.02 0.00 0.08 0.26 0.30 0.18 0.12 0.34 0.43 0.45 0.47 0.52 0.37 0.25 0.23 0.25 0.14 0.10 0.08 0.01 0.01 0.08 0.12 0.06 0.09

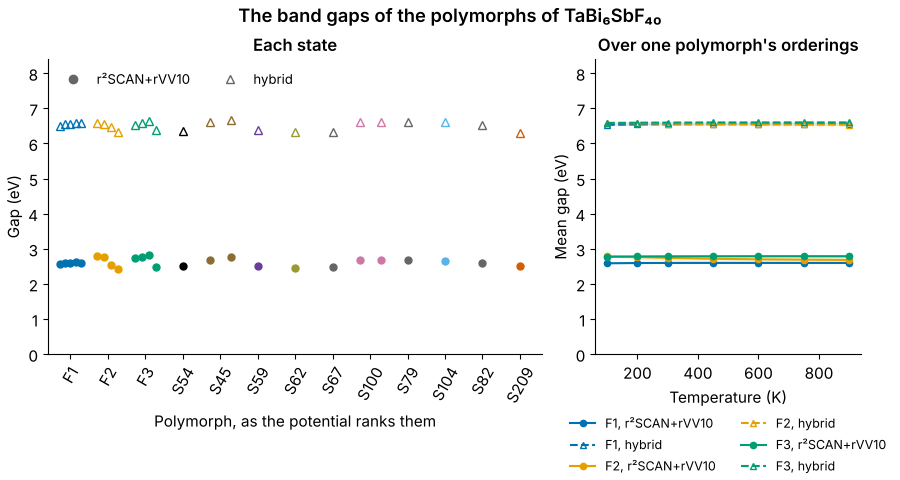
Left, the gaps of each polymorph's states that have DFT, with the hybrid's as triangles; in r²SCAN+rVV10 F1 has 2.57 to 2.62 eV, counting the cell that began quasirandom. Right, each polymorph with shared sites averaged over its own static orderings alone, with their spread shaded. In r²SCAN+rVV10 F1 has 2.60 eV at 300 K and 2.60 at 900 K; F2 has 2.74 eV at 300 K and 2.68 at 900 K; F3 has 2.79 eV at 300 K and 2.79 at 900 K.

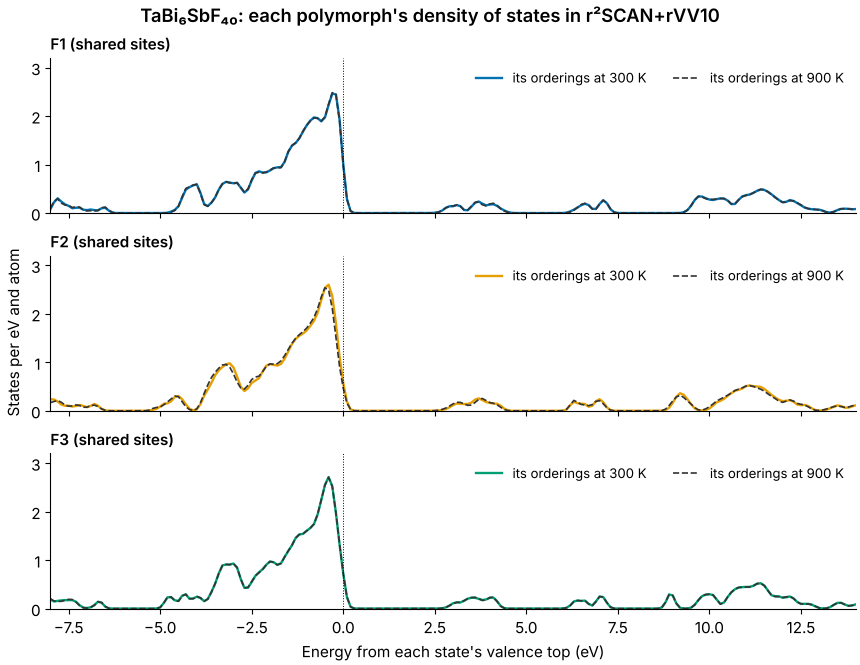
The density of states of F1, F2 and F3, the lowest 3 polymorphs in the potential at 300 K that have DFT. F1, F2 and F3 are each averaged over its own static orderings, as weighted at 300 and 900 K. Each state's valence top is put at 0, and each is smeared by 0.1 eV.
